# Valence photoemission: Se4Si3Cl4, polymorph S1

The nominal charges in Se4Si3Cl4 are Se +4, Si -4 and Cl -1.

An X-ray ejects a valence electron from close to a nucleus, where its orbital is much as in the free atom. So the spectrum is the density of filled states, with each element's s, p, d and f parts weighted by that atomic shell's cross-section: I(E) = Σ (σ/s) × D(E), with s the share that is explained below. The weights fall at different rates as the photons harden, so two photon energies tell the orbitals apart.

The states are from r²SCAN, at a cutoff of 500 eV, on the structure that r²SCAN+rVV10 relaxed, and are repeated in LAK, a meta-GGA of another design, for an error bar. Their energies are Kohn–Sham levels, which put localised bands at too small a binding energy. Spin–orbit splitting, satellites, lifetimes and the angle of emission are left out. Spectra are broadened to 0.6 eV at half height.

A cross-section is for a whole electron, while D(E) counts only the part of each state that lies inside the atoms' spheres. So each cross-section is divided by the share of the free atom's orbital that lies inside the same sphere. That is rough where the share is small, as for a cation's empty outer shells.

Nothing bound by more than 34 eV is shown.

Polymorph S1 has the space group P1 and 22 atoms in its cell. Within 0.1 Å S1 has the symmetry P-1, so small splittings between sites which that makes alike may be left over from the relaxation.

For reference, SiSe2 and SiCl4 are relaxed in the same way and put through the same calculation. They made up the lowest mixture of competing phases at 0 K in the learned potential of the structure search. DFT may favour another mixture, so a sample that split could hold other phases, with other spectra.

The cross-sections are calculated for free atoms in their ground configurations, in the Hartree–Fock–Slater model, without relativity. For each electron of a shell l they are σ = (4π²αω/3)[l R(l − 1)² + (l + 1) R(l + 1)²]/(2l + 1), with R the radial dipole integral to the continuum. Each orbital is given the cross-section of the element's outermost shell of that kind. Where the filled s or p shell beneath is in the valence too, states within 6 eV of that deep band's peak are given the deep shell's cross-section instead. A d or f part with no such shell in the valence is mostly the neighbours' tails, and gets no weight.

| Shell | Level in the free atom (eV) | Barns per electron at 1.5 keV | Barns per electron at 6 keV | Radius set for the sphere (Å) | Share inside it |
| --- | --- | --- | --- | --- | --- |
| Si 3s | -13.6 | 538 | 16.4 | 1.11 | 0.571 |
| Si 3p | -6.5 | 92.5 | 0.771 | 1.11 | 0.358 |
| Cl 3s | -24.7 | 1230 | 44.4 | 1.1 | 0.851 |
| Cl 3p | -12.3 | 378 | 3.89 | 1.1 | 0.719 |
| Se 4s | -20.4 | 1070 | 63.6 | 1.2 | 0.805 |
| Se 4p | -9.6 | 695 | 18 | 1.2 | 0.602 |

## Se4Si3Cl4, polymorph S1

In r²SCAN, on a 5×4×3 mesh, the highest filled level is at 1.3230 eV. The settings and the last cycles are below, and then, as a sample of VASP's projections, those of the highest filled band at the first k-point. The atoms are 6 Si, 8 Cl, 8 Se, in that order.

```
ENCUT = 500
ISMEAR = 0
SIGMA = 0.03
METAGGA = R2SCAN
LORBIT = 1
RWIGS = 1.11 1.1 1.2

       N       E                     dE             d eps       ncg     rms          rms(c)
DAV:   8    -0.235929666541E+03    0.28073E-04   -0.12785E-04  6164   0.399E-02    0.107E-02
DAV:   9    -0.235929666310E+03    0.23046E-06   -0.47119E-05  4912   0.201E-02
   1 F= -.23592967E+03 E0= -.23592967E+03  d E =-.144220E-12

band    64 # energy    1.29352952 # occ.  2.00000000
ion      s     py     pz     px    dxy    dyz    dz2    dxz  x2-y2    tot
    1  0.000  0.000  0.000  0.004  0.000  0.000  0.000  0.001  0.002  0.007
    2  0.000  0.000  0.000  0.004  0.000  0.000  0.000  0.001  0.002  0.008
    3  0.000  0.000  0.000  0.000  0.000  0.000  0.000  0.000  0.000  0.000
    4  0.000  0.000  0.000  0.000  0.000  0.000  0.000  0.000  0.000  0.000
    5  0.000  0.000  0.000  0.004  0.000  0.000  0.000  0.001  0.002  0.008
    6  0.000  0.000  0.000  0.004  0.000  0.000  0.000  0.000  0.002  0.008
    7  0.000  0.000  0.000  0.000  0.000  0.000  0.000  0.000  0.000  0.000
    8  0.000  0.000  0.000  0.000  0.000  0.000  0.000  0.000  0.000  0.000
    9  0.000  0.000  0.001  0.000  0.000  0.000  0.000  0.000  0.000  0.001
   10  0.000  0.000  0.000  0.000  0.000  0.000  0.000  0.000  0.000  0.000
   11  0.000  0.000  0.001  0.000  0.000  0.000  0.000  0.000  0.000  0.001
   12  0.000  0.000  0.000  0.000  0.000  0.000  0.000  0.000  0.000  0.000
   13  0.000  0.000  0.000  0.000  0.000  0.000  0.000  0.000  0.000  0.000
   14  0.000  0.000  0.000  0.000  0.000  0.000  0.000  0.000  0.000  0.000
   15  0.000  0.006  0.000  0.109  0.000  0.000  0.000  0.000  0.000  0.116
   16  0.000  0.007  0.000  0.111  0.000  0.000  0.000  0.000  0.000  0.119
   17  0.000  0.006  0.000  0.112  0.000  0.000  0.000  0.000  0.000  0.119
   18  0.000  0.007  0.000  0.113  0.000  0.000  0.000  0.000  0.000  0.122
   19  0.000  0.000  0.002  0.011  0.000  0.000  0.000  0.000  0.000  0.014
   20  0.000  0.000  0.001  0.010  0.000  0.000  0.000  0.000  0.000  0.012
   21  0.000  0.000  0.001  0.009  0.000  0.000  0.000  0.000  0.000  0.011
   22  0.000  0.000  0.002  0.010  0.000  0.000  0.000  0.000  0.000  0.013
tot    0.001  0.029  0.009  0.501  0.004  0.001  0.002  0.004  0.008  0.559
```

In LAK, on a 5×4×3 mesh, the highest filled level is at 1.3610 eV. The settings and the last cycles are below, and then, as a sample of VASP's projections, those of the highest filled band at the first k-point. The atoms are 6 Si, 8 Cl, 8 Se, in that order.

```
ENCUT = 500
ISMEAR = 0
SIGMA = 0.03
METAGGA = LAK
LORBIT = 1
RWIGS = 1.11 1.1 1.2

       N       E                     dE             d eps       ncg     rms          rms(c)
DAV:   8     0.790942983119E+02    0.39130E-04   -0.28891E-04  5832   0.510E-02    0.181E-02
DAV:   9     0.790943148434E+02    0.16531E-04   -0.17914E-05  4184   0.203E-02
   1 F= 0.79094315E+02 E0= 0.79094315E+02  d E =-.323773E-20

band    64 # energy    1.31753363 # occ.  2.00000000
ion      s     py     pz     px    dxy    dyz    dz2    dxz  x2-y2    tot
    1  0.000  0.000  0.000  0.004  0.000  0.000  0.000  0.001  0.002  0.007
    2  0.000  0.000  0.000  0.004  0.000  0.000  0.000  0.001  0.002  0.008
    3  0.000  0.000  0.000  0.000  0.000  0.000  0.000  0.000  0.000  0.000
    4  0.000  0.000  0.000  0.000  0.000  0.000  0.000  0.000  0.000  0.000
    5  0.000  0.000  0.000  0.004  0.000  0.000  0.000  0.000  0.002  0.008
    6  0.000  0.000  0.000  0.004  0.001  0.000  0.000  0.000  0.002  0.008
    7  0.000  0.000  0.000  0.000  0.000  0.000  0.000  0.000  0.000  0.000
    8  0.000  0.000  0.000  0.000  0.000  0.000  0.000  0.000  0.000  0.000
    9  0.000  0.000  0.001  0.000  0.000  0.000  0.000  0.000  0.000  0.001
   10  0.000  0.000  0.000  0.000  0.000  0.000  0.000  0.000  0.000  0.000
   11  0.000  0.000  0.001  0.000  0.000  0.000  0.000  0.000  0.000  0.001
   12  0.000  0.000  0.000  0.000  0.000  0.000  0.000  0.000  0.000  0.000
   13  0.000  0.000  0.000  0.000  0.000  0.000  0.000  0.000  0.000  0.000
   14  0.000  0.000  0.000  0.000  0.000  0.000  0.000  0.000  0.000  0.000
   15  0.000  0.006  0.000  0.105  0.000  0.000  0.000  0.000  0.000  0.112
   16  0.000  0.007  0.000  0.107  0.000  0.000  0.000  0.000  0.000  0.115
   17  0.000  0.006  0.000  0.114  0.000  0.000  0.000  0.000  0.000  0.121
   18  0.000  0.008  0.000  0.116  0.000  0.000  0.000  0.000  0.000  0.124
   19  0.000  0.000  0.002  0.011  0.000  0.000  0.000  0.000  0.000  0.015
   20  0.000  0.000  0.001  0.010  0.000  0.000  0.000  0.000  0.000  0.013
   21  0.000  0.000  0.001  0.008  0.000  0.000  0.000  0.000  0.000  0.010
   22  0.000  0.000  0.002  0.009  0.000  0.000  0.000  0.000  0.000  0.012
tot    0.002  0.029  0.009  0.497  0.004  0.001  0.002  0.004  0.008  0.556
```

The filled states of r²SCAN, per eV and atom, summed from VASP's projections with a Gaussian of standard deviation 0.15 eV, and the two spectra in barns per eV and atom, are below. Rows with next to no filled states are left out.

| Binding energy (eV) | Si s | Si p | Si d | Cl s | Cl p | Cl d | Se s | Se p | At 1.5 keV | At 6 keV |
| --- | --- | --- | --- | --- | --- | --- | --- | --- | --- | --- |
| -0.4 | 0.000 | 0.000 | 0.000 | 0.000 | 0.000 | 0.000 | 0.000 | 0.001 | 23 | 0.599 |
| -0.2 | 0.000 | 0.000 | 0.001 | 0.000 | 0.000 | 0.000 | 0.000 | 0.032 | 83 | 2.16 |
| 0.0 | 0.001 | 0.002 | 0.005 | 0.000 | 0.001 | 0.000 | 0.001 | 0.164 | 186 | 4.85 |
| 0.2 | 0.001 | 0.004 | 0.009 | 0.000 | 0.002 | 0.000 | 0.001 | 0.282 | 283 | 7.37 |
| 0.4 | 0.001 | 0.004 | 0.009 | 0.000 | 0.004 | 0.000 | 0.002 | 0.300 | 326 | 8.47 |
| 0.6 | 0.001 | 0.005 | 0.009 | 0.000 | 0.005 | 0.000 | 0.002 | 0.274 | 314 | 8.19 |
| 0.8 | 0.001 | 0.005 | 0.009 | 0.000 | 0.006 | 0.000 | 0.003 | 0.250 | 263 | 6.87 |
| 1.0 | 0.001 | 0.003 | 0.005 | 0.000 | 0.004 | 0.000 | 0.002 | 0.129 | 197 | 5.15 |
| 1.2 | 0.000 | 0.005 | 0.005 | 0.000 | 0.004 | 0.000 | 0.001 | 0.105 | 171 | 4.45 |
| 1.4 | 0.001 | 0.012 | 0.007 | 0.000 | 0.009 | 0.000 | 0.003 | 0.160 | 199 | 5.18 |
| 1.6 | 0.001 | 0.024 | 0.007 | 0.000 | 0.015 | 0.000 | 0.006 | 0.196 | 249 | 6.45 |
| 1.8 | 0.001 | 0.040 | 0.007 | 0.000 | 0.028 | 0.000 | 0.010 | 0.232 | 294 | 7.41 |
| 2.0 | 0.001 | 0.044 | 0.007 | 0.000 | 0.072 | 0.000 | 0.011 | 0.220 | 338 | 7.69 |
| 2.2 | 0.001 | 0.034 | 0.005 | 0.000 | 0.320 | 0.000 | 0.008 | 0.151 | 401 | 7.71 |
| 2.4 | 0.002 | 0.033 | 0.005 | 0.000 | 0.733 | 0.000 | 0.009 | 0.131 | 451 | 7.62 |
| 2.6 | 0.002 | 0.029 | 0.005 | 0.000 | 0.572 | 0.000 | 0.008 | 0.110 | 419 | 6.8 |
| 2.8 | 0.002 | 0.023 | 0.009 | 0.000 | 0.327 | 0.001 | 0.006 | 0.078 | 348 | 5.69 |
| 3.0 | 0.002 | 0.025 | 0.014 | 0.000 | 0.375 | 0.001 | 0.005 | 0.077 | 331 | 5.46 |
| 3.2 | 0.003 | 0.038 | 0.017 | 0.001 | 0.433 | 0.002 | 0.005 | 0.112 | 364 | 6.05 |
| 3.4 | 0.003 | 0.043 | 0.018 | 0.001 | 0.472 | 0.002 | 0.006 | 0.125 | 393 | 6.56 |
| 3.6 | 0.003 | 0.039 | 0.018 | 0.001 | 0.498 | 0.002 | 0.006 | 0.108 | 384 | 6.52 |
| 3.8 | 0.003 | 0.044 | 0.013 | 0.001 | 0.365 | 0.001 | 0.007 | 0.117 | 332 | 5.99 |
| 4.0 | 0.003 | 0.045 | 0.007 | 0.001 | 0.163 | 0.001 | 0.007 | 0.119 | 253 | 5.07 |
| 4.2 | 0.002 | 0.037 | 0.002 | 0.000 | 0.039 | 0.000 | 0.005 | 0.090 | 186 | 4.23 |
| 4.4 | 0.001 | 0.048 | 0.001 | 0.000 | 0.014 | 0.000 | 0.007 | 0.112 | 150 | 3.77 |
| 4.6 | 0.001 | 0.043 | 0.001 | 0.000 | 0.010 | 0.000 | 0.008 | 0.100 | 114 | 2.98 |
| 4.8 | 0.000 | 0.011 | 0.000 | 0.000 | 0.002 | 0.000 | 0.002 | 0.026 | 66 | 1.68 |
| 5.0 | 0.000 | 0.002 | 0.000 | 0.000 | 0.004 | 0.000 | 0.000 | 0.002 | 53.9 | 0.994 |
| 5.2 | 0.000 | 0.020 | 0.001 | 0.004 | 0.087 | 0.001 | 0.000 | 0.001 | 121 | 1.73 |
| 5.4 | 0.002 | 0.098 | 0.005 | 0.021 | 0.430 | 0.007 | 0.003 | 0.004 | 235 | 3.37 |
| 5.6 | 0.004 | 0.128 | 0.005 | 0.028 | 0.562 | 0.009 | 0.005 | 0.008 | 284 | 4.57 |
| 5.8 | 0.016 | 0.050 | 0.002 | 0.011 | 0.218 | 0.003 | 0.016 | 0.018 | 244 | 5.2 |
| 6.0 | 0.047 | 0.009 | 0.001 | 0.001 | 0.028 | 0.000 | 0.044 | 0.048 | 195 | 5.93 |
| 6.2 | 0.056 | 0.005 | 0.001 | 0.000 | 0.005 | 0.000 | 0.051 | 0.056 | 162 | 5.94 |
| 6.4 | 0.036 | 0.003 | 0.001 | 0.000 | 0.001 | 0.000 | 0.032 | 0.035 | 118 | 4.53 |
| 6.6 | 0.014 | 0.001 | 0.000 | 0.000 | 0.000 | 0.000 | 0.012 | 0.013 | 76.2 | 2.91 |
| 6.8 | 0.019 | 0.001 | 0.000 | 0.000 | 0.000 | 0.000 | 0.010 | 0.015 | 67.7 | 2.49 |
| 7.0 | 0.040 | 0.002 | 0.001 | 0.000 | 0.000 | 0.000 | 0.017 | 0.030 | 84.2 | 2.99 |
| 7.2 | 0.048 | 0.003 | 0.001 | 0.000 | 0.000 | 0.000 | 0.018 | 0.034 | 94.9 | 3.31 |
| 7.4 | 0.044 | 0.002 | 0.001 | 0.000 | 0.000 | 0.000 | 0.013 | 0.029 | 88.7 | 3.02 |
| 7.6 | 0.033 | 0.001 | 0.000 | 0.000 | 0.000 | 0.000 | 0.008 | 0.021 | 80.7 | 2.61 |
| 7.8 | 0.033 | 0.001 | 0.000 | 0.002 | 0.004 | 0.000 | 0.004 | 0.019 | 100 | 2.96 |
| 8.0 | 0.066 | 0.001 | 0.000 | 0.024 | 0.057 | 0.002 | 0.002 | 0.016 | 154 | 4.26 |
| 8.2 | 0.113 | 0.000 | 0.000 | 0.062 | 0.148 | 0.005 | 0.001 | 0.007 | 183 | 4.93 |
| 8.4 | 0.052 | 0.000 | 0.000 | 0.031 | 0.074 | 0.002 | 0.000 | 0.001 | 133 | 3.54 |
| 8.6 | 0.005 | 0.000 | 0.000 | 0.003 | 0.007 | 0.000 | 0.000 | 0.000 | 55.1 | 1.46 |
| 12.0 | 0.000 | 0.000 | 0.000 | 0.000 | 0.000 | 0.000 | 0.010 | 0.000 | 71.9 | 4.21 |
| 12.2 | 0.000 | 0.005 | 0.001 | 0.000 | 0.000 | 0.000 | 0.103 | 0.001 | 220 | 12.9 |
| 12.4 | 0.001 | 0.017 | 0.004 | 0.000 | 0.000 | 0.000 | 0.362 | 0.004 | 420 | 24.6 |
| 12.6 | 0.002 | 0.025 | 0.005 | 0.000 | 0.000 | 0.000 | 0.517 | 0.006 | 510 | 29.8 |
| 12.8 | 0.003 | 0.015 | 0.003 | 0.000 | 0.000 | 0.000 | 0.291 | 0.004 | 417 | 24.3 |
| 13.0 | 0.008 | 0.007 | 0.001 | 0.000 | 0.000 | 0.000 | 0.146 | 0.003 | 279 | 16.1 |
| 13.2 | 0.013 | 0.005 | 0.001 | 0.000 | 0.000 | 0.000 | 0.138 | 0.004 | 195 | 11.1 |
| 13.4 | 0.011 | 0.004 | 0.001 | 0.000 | 0.000 | 0.000 | 0.099 | 0.003 | 140 | 7.9 |
| 13.6 | 0.006 | 0.001 | 0.000 | 0.000 | 0.000 | 0.000 | 0.045 | 0.001 | 97.4 | 5.42 |
| 13.8 | 0.007 | 0.001 | 0.000 | 0.000 | 0.000 | 0.000 | 0.037 | 0.002 | 93.7 | 5.12 |
| 14.0 | 0.019 | 0.002 | 0.000 | 0.000 | 0.000 | 0.000 | 0.082 | 0.004 | 132 | 7.1 |
| 14.2 | 0.031 | 0.002 | 0.000 | 0.000 | 0.000 | 0.000 | 0.126 | 0.007 | 167 | 8.97 |
| 14.4 | 0.029 | 0.001 | 0.000 | 0.000 | 0.000 | 0.000 | 0.112 | 0.006 | 156 | 8.4 |
| 14.6 | 0.017 | 0.000 | 0.000 | 0.000 | 0.000 | 0.000 | 0.064 | 0.003 | 105 | 5.63 |
| 14.8 | 0.004 | 0.000 | 0.000 | 0.000 | 0.000 | 0.000 | 0.016 | 0.001 | 48.3 | 2.6 |
| 15.0 | 0.000 | 0.000 | 0.000 | 0.000 | 0.000 | 0.000 | 0.001 | 0.000 | 14.5 | 0.778 |
| 15.6 | 0.000 | 0.000 | 0.000 | 0.002 | 0.000 | 0.000 | 0.000 | 0.000 | 101 | 3.6 |
| 15.8 | 0.000 | 0.003 | 0.001 | 0.092 | 0.001 | 0.000 | 0.000 | 0.000 | 379 | 13.6 |
| 16.0 | 0.000 | 0.024 | 0.007 | 0.687 | 0.008 | 0.001 | 0.000 | 0.000 | 781 | 27.9 |
| 16.2 | 0.000 | 0.033 | 0.010 | 0.954 | 0.010 | 0.001 | 0.000 | 0.000 | 880 | 31.5 |
| 16.4 | 0.000 | 0.009 | 0.003 | 0.250 | 0.003 | 0.000 | 0.000 | 0.000 | 542 | 19.4 |
| 16.6 | 0.000 | 0.000 | 0.000 | 0.012 | 0.000 | 0.000 | 0.000 | 0.000 | 186 | 6.65 |
| 17.0 | 0.002 | 0.000 | 0.000 | 0.016 | 0.001 | 0.000 | 0.000 | 0.000 | 101 | 3.55 |
| 17.2 | 0.024 | 0.000 | 0.000 | 0.154 | 0.006 | 0.001 | 0.000 | 0.000 | 221 | 7.8 |
| 17.4 | 0.044 | 0.000 | 0.000 | 0.280 | 0.011 | 0.002 | 0.000 | 0.000 | 275 | 9.68 |
| 17.6 | 0.015 | 0.000 | 0.000 | 0.097 | 0.004 | 0.001 | 0.000 | 0.000 | 187 | 6.6 |
| 17.8 | 0.001 | 0.000 | 0.000 | 0.007 | 0.000 | 0.000 | 0.000 | 0.000 | 70 | 2.47 |

The peaks at 1.5 keV are below. A peak's place in LAK is the energy that has the same share of the electrons above it.

| Phase | Binding energy (eV) | In LAK (eV) | Height (b/eV per atom) | Made of |
| --- | --- | --- | --- | --- |
| S1 | 0.5 ± <0.1 | 0.5 | 326 | Se p 98% |
| S1 | 2.4 ± 0.1 | 2.5 | 451 | Cl p 61%, Se p 34% |
| S1 | 3.5 ± 0.1 | 3.6 | 394 | Cl p 60%, Se p 34% |
| S1 | 5.6 ± 0.1 | 5.7 | 284 | Cl p 70% |
| S1 | 8.2 ± 0.1 | 8.3 | 183 | Si s 38%, Cl s 30%, Cl p 26% |
| S1 | 12.6 ± <0.1 | 12.6 | 510 | Se s 98% |
| S1 | 14.3 ± 0.1 | 14.4 | 168 | Se s 81%, Si s 15% |
| S1 | 16.1 ± 0.3 | 16.4 | 894 | Cl s 99% |
| S1 | 17.4 ± 0.3 | 17.7 | 275 | Cl s 90% |

## SiSe2, a competing phase

In r²SCAN, on a 5×5×4 mesh, the highest filled level is at 1.7389 eV. The settings and the last cycles are below, and then, as a sample of VASP's projections, those of the highest filled band at the first k-point. The atoms are 4 Si, 8 Se, in that order.

```
ENCUT = 500
ISMEAR = 0
SIGMA = 0.03
METAGGA = R2SCAN
LORBIT = 1
RWIGS = 1.11 1.2

       N       E                     dE             d eps       ncg     rms          rms(c)
DAV:   6    -0.155808571203E+03   -0.36726E-04   -0.25375E-04  4276   0.621E-02    0.303E-02
DAV:   7    -0.155808563783E+03    0.74198E-05   -0.10020E-05  2825   0.149E-02
   1 F= -.15580856E+03 E0= -.15580856E+03  d E =-.363729E-12

band    32 # energy    1.65480820 # occ.  2.00000000
ion      s     py     pz     px    dxy    dyz    dz2    dxz  x2-y2    tot
    1  0.000  0.000  0.000  0.000  0.000  0.000  0.004  0.002  0.003  0.010
    2  0.000  0.000  0.000  0.000  0.000  0.000  0.004  0.002  0.003  0.010
    3  0.000  0.000  0.000  0.000  0.000  0.000  0.004  0.002  0.003  0.010
    4  0.000  0.000  0.000  0.000  0.000  0.000  0.004  0.002  0.003  0.010
    5  0.000  0.000  0.042  0.029  0.000  0.000  0.000  0.000  0.000  0.072
    6  0.000  0.000  0.042  0.029  0.000  0.000  0.000  0.000  0.000  0.072
    7  0.000  0.000  0.042  0.029  0.000  0.000  0.000  0.000  0.000  0.072
    8  0.000  0.000  0.042  0.029  0.000  0.000  0.000  0.000  0.000  0.072
    9  0.000  0.000  0.039  0.027  0.000  0.000  0.000  0.000  0.000  0.068
   10  0.000  0.000  0.039  0.027  0.000  0.000  0.000  0.000  0.000  0.068
   11  0.000  0.000  0.039  0.027  0.000  0.000  0.000  0.000  0.000  0.068
   12  0.000  0.000  0.039  0.027  0.000  0.000  0.000  0.000  0.000  0.068
tot    0.001  0.001  0.327  0.226  0.000  0.002  0.019  0.008  0.012  0.596
```

In LAK, on a 5×5×4 mesh, the highest filled level is at 1.8242 eV. The settings and the last cycles are below, and then, as a sample of VASP's projections, those of the highest filled band at the first k-point. The atoms are 4 Si, 8 Se, in that order.

```
ENCUT = 500
ISMEAR = 0
SIGMA = 0.03
METAGGA = LAK
LORBIT = 1
RWIGS = 1.11 1.2

       N       E                     dE             d eps       ncg     rms          rms(c)
DAV:   7     0.969170385319E+02   -0.38772E-04   -0.90551E-05  3739   0.544E-02    0.663E-03
DAV:   8     0.969170405855E+02    0.20536E-05   -0.36606E-06  2212   0.917E-03
   1 F= 0.96917041E+02 E0= 0.96917041E+02  d E =-.450780E-16

band    32 # energy    1.76297747 # occ.  2.00000000
ion      s     py     pz     px    dxy    dyz    dz2    dxz  x2-y2    tot
    1  0.000  0.000  0.000  0.000  0.000  0.000  0.004  0.002  0.003  0.010
    2  0.000  0.000  0.000  0.000  0.000  0.000  0.004  0.002  0.003  0.010
    3  0.000  0.000  0.000  0.000  0.000  0.000  0.004  0.002  0.003  0.010
    4  0.000  0.000  0.000  0.000  0.000  0.000  0.004  0.002  0.003  0.010
    5  0.000  0.000  0.041  0.030  0.000  0.000  0.000  0.000  0.000  0.072
    6  0.000  0.000  0.041  0.030  0.000  0.000  0.000  0.000  0.000  0.072
    7  0.000  0.000  0.041  0.030  0.000  0.000  0.000  0.000  0.000  0.072
    8  0.000  0.000  0.041  0.030  0.000  0.000  0.000  0.000  0.000  0.072
    9  0.000  0.000  0.038  0.028  0.000  0.000  0.000  0.000  0.000  0.067
   10  0.000  0.000  0.038  0.028  0.000  0.000  0.000  0.000  0.000  0.067
   11  0.000  0.000  0.038  0.028  0.000  0.000  0.000  0.000  0.000  0.067
   12  0.000  0.000  0.038  0.028  0.000  0.000  0.000  0.000  0.000  0.067
tot    0.002  0.002  0.317  0.233  0.000  0.002  0.019  0.008  0.012  0.594
```

The filled states of r²SCAN, per eV and atom, summed from VASP's projections with a Gaussian of standard deviation 0.15 eV, and the two spectra in barns per eV and atom, are below. Rows with next to no filled states are left out.

| Binding energy (eV) | Si s | Si p | Si d | Se s | Se p | Se d | At 1.5 keV | At 6 keV |
| --- | --- | --- | --- | --- | --- | --- | --- | --- |
| -0.4 | 0.000 | 0.000 | 0.000 | 0.000 | 0.002 | 0.000 | 30.8 | 0.804 |
| -0.2 | 0.000 | 0.000 | 0.001 | 0.000 | 0.037 | 0.000 | 122 | 3.19 |
| 0.0 | 0.001 | 0.003 | 0.007 | 0.001 | 0.234 | 0.001 | 303 | 7.9 |
| 0.2 | 0.002 | 0.007 | 0.016 | 0.003 | 0.504 | 0.003 | 500 | 13.1 |
| 0.4 | 0.002 | 0.010 | 0.019 | 0.004 | 0.576 | 0.004 | 604 | 15.8 |
| 0.6 | 0.003 | 0.012 | 0.017 | 0.006 | 0.530 | 0.004 | 584 | 15.4 |
| 0.8 | 0.003 | 0.012 | 0.014 | 0.007 | 0.421 | 0.003 | 485 | 12.8 |
| 1.0 | 0.002 | 0.010 | 0.010 | 0.006 | 0.272 | 0.002 | 373 | 9.89 |
| 1.2 | 0.002 | 0.012 | 0.009 | 0.005 | 0.223 | 0.002 | 312 | 8.32 |
| 1.4 | 0.002 | 0.020 | 0.010 | 0.007 | 0.247 | 0.002 | 315 | 8.42 |
| 1.6 | 0.002 | 0.032 | 0.010 | 0.010 | 0.284 | 0.003 | 352 | 9.42 |
| 1.8 | 0.002 | 0.046 | 0.010 | 0.012 | 0.309 | 0.003 | 403 | 10.8 |
| 2.0 | 0.003 | 0.069 | 0.012 | 0.016 | 0.382 | 0.005 | 447 | 12 |
| 2.2 | 0.003 | 0.077 | 0.012 | 0.017 | 0.389 | 0.005 | 446 | 11.9 |
| 2.4 | 0.002 | 0.064 | 0.008 | 0.014 | 0.294 | 0.005 | 393 | 10.6 |
| 2.6 | 0.004 | 0.061 | 0.006 | 0.015 | 0.252 | 0.004 | 326 | 8.82 |
| 2.8 | 0.004 | 0.049 | 0.005 | 0.014 | 0.192 | 0.004 | 265 | 7.23 |
| 3.0 | 0.004 | 0.040 | 0.003 | 0.011 | 0.141 | 0.003 | 229 | 6.22 |
| 3.2 | 0.003 | 0.053 | 0.004 | 0.008 | 0.165 | 0.004 | 236 | 6.29 |
| 3.4 | 0.004 | 0.077 | 0.006 | 0.008 | 0.228 | 0.006 | 262 | 6.88 |
| 3.6 | 0.004 | 0.070 | 0.004 | 0.008 | 0.198 | 0.005 | 273 | 7.2 |
| 3.8 | 0.005 | 0.077 | 0.004 | 0.013 | 0.206 | 0.006 | 275 | 7.32 |
| 4.0 | 0.006 | 0.081 | 0.003 | 0.014 | 0.213 | 0.006 | 268 | 7.17 |
| 4.2 | 0.003 | 0.065 | 0.002 | 0.010 | 0.166 | 0.004 | 256 | 6.84 |
| 4.4 | 0.003 | 0.078 | 0.002 | 0.013 | 0.190 | 0.005 | 252 | 6.78 |
| 4.6 | 0.002 | 0.088 | 0.002 | 0.017 | 0.214 | 0.005 | 223 | 6.05 |
| 4.8 | 0.001 | 0.038 | 0.001 | 0.008 | 0.092 | 0.002 | 141 | 3.83 |
| 5.0 | 0.000 | 0.004 | 0.000 | 0.001 | 0.010 | 0.000 | 55.5 | 1.52 |
| 5.4 | 0.001 | 0.000 | 0.000 | 0.001 | 0.001 | 0.000 | 17 | 0.658 |
| 5.6 | 0.007 | 0.001 | 0.000 | 0.008 | 0.008 | 0.000 | 52.5 | 2.09 |
| 5.8 | 0.030 | 0.003 | 0.001 | 0.031 | 0.032 | 0.001 | 123 | 4.86 |
| 6.0 | 0.066 | 0.005 | 0.001 | 0.062 | 0.068 | 0.003 | 208 | 8.15 |
| 6.2 | 0.096 | 0.007 | 0.002 | 0.085 | 0.097 | 0.004 | 255 | 10 |
| 6.4 | 0.082 | 0.006 | 0.002 | 0.072 | 0.081 | 0.003 | 227 | 8.88 |
| 6.6 | 0.037 | 0.002 | 0.001 | 0.031 | 0.035 | 0.001 | 157 | 6.07 |
| 6.8 | 0.027 | 0.002 | 0.000 | 0.016 | 0.022 | 0.001 | 122 | 4.55 |
| 7.0 | 0.060 | 0.004 | 0.001 | 0.027 | 0.045 | 0.003 | 142 | 5.1 |
| 7.2 | 0.087 | 0.005 | 0.001 | 0.033 | 0.062 | 0.004 | 170 | 5.96 |
| 7.4 | 0.084 | 0.004 | 0.001 | 0.026 | 0.057 | 0.004 | 168 | 5.76 |
| 7.6 | 0.068 | 0.003 | 0.001 | 0.017 | 0.044 | 0.003 | 142 | 4.74 |
| 7.8 | 0.056 | 0.002 | 0.000 | 0.009 | 0.035 | 0.003 | 113 | 3.65 |
| 8.0 | 0.055 | 0.002 | 0.000 | 0.006 | 0.032 | 0.003 | 85.2 | 2.67 |
| 8.2 | 0.030 | 0.001 | 0.000 | 0.002 | 0.017 | 0.001 | 52.7 | 1.62 |
| 8.4 | 0.007 | 0.000 | 0.000 | 0.000 | 0.004 | 0.000 | 22.9 | 0.691 |
| 8.6 | 0.000 | 0.000 | 0.000 | 0.000 | 0.000 | 0.000 | 6.42 | 0.191 |
| 12.0 | 0.000 | 0.000 | 0.000 | 0.011 | 0.000 | 0.000 | 98.9 | 5.79 |
| 12.2 | 0.000 | 0.006 | 0.002 | 0.133 | 0.002 | 0.000 | 326 | 19.1 |
| 12.4 | 0.001 | 0.024 | 0.006 | 0.530 | 0.006 | 0.000 | 681 | 39.9 |
| 12.6 | 0.003 | 0.044 | 0.010 | 0.922 | 0.011 | 0.001 | 915 | 53.5 |
| 12.8 | 0.005 | 0.034 | 0.006 | 0.660 | 0.009 | 0.001 | 820 | 47.8 |
| 13.0 | 0.012 | 0.014 | 0.002 | 0.295 | 0.006 | 0.001 | 566 | 32.7 |
| 13.2 | 0.022 | 0.011 | 0.002 | 0.258 | 0.006 | 0.001 | 390 | 22.2 |
| 13.4 | 0.023 | 0.008 | 0.001 | 0.209 | 0.006 | 0.001 | 284 | 16 |
| 13.6 | 0.013 | 0.003 | 0.001 | 0.102 | 0.003 | 0.000 | 197 | 11 |
| 13.8 | 0.012 | 0.002 | 0.000 | 0.064 | 0.003 | 0.000 | 170 | 9.36 |
| 14.0 | 0.030 | 0.003 | 0.000 | 0.130 | 0.007 | 0.000 | 228 | 12.4 |
| 14.2 | 0.055 | 0.004 | 0.001 | 0.229 | 0.012 | 0.001 | 301 | 16.2 |
| 14.4 | 0.055 | 0.003 | 0.000 | 0.218 | 0.011 | 0.001 | 298 | 16.1 |
| 14.6 | 0.036 | 0.001 | 0.000 | 0.135 | 0.006 | 0.000 | 212 | 11.4 |
| 14.8 | 0.011 | 0.000 | 0.000 | 0.043 | 0.002 | 0.000 | 106 | 5.68 |
| 15.0 | 0.001 | 0.000 | 0.000 | 0.004 | 0.000 | 0.000 | 34.8 | 1.87 |

The peaks at 1.5 keV are below. A peak's place in LAK is the energy that has the same share of the electrons above it.

| Phase | Binding energy (eV) | In LAK (eV) | Height (b/eV per atom) | Made of |
| --- | --- | --- | --- | --- |
| SiSe2 | 0.5 ± <0.1 | 0.5 | 607 | Se p 98% |
| SiSe2 | 2.1 ± <0.1 | 2.1 | 454 | Se p 91% |
| SiSe2 | 3.8 ± <0.1 | 3.8 | 275 | Se p 86% |
| SiSe2 | 6.2 ± <0.1 | 6.2 | 255 | Se s 36%, Se p 35%, Si s 28% |
| SiSe2 | 7.3 ± <0.1 | 7.3 | 173 | Si s 42%, Se p 36%, Se s 21% |
| SiSe2 | 12.6 ± 0.1 | 12.5 | 915 | Se s 98% |
| SiSe2 | 14.3 ± <0.1 | 14.3 | 312 | Se s 82%, Si s 14% |

## SiCl4, a competing phase

In r²SCAN, on a 3×3×3 mesh, the highest filled level is at -0.8008 eV. The settings and the last cycles are below, and then, as a sample of VASP's projections, those of the highest filled band at the first k-point. The atoms are 8 Si, 32 Cl, in that order.

```
ENCUT = 500
ISMEAR = 0
SIGMA = 0.03
METAGGA = R2SCAN
LORBIT = 1
RWIGS = 1.11 1.1

       N       E                     dE             d eps       ncg     rms          rms(c)
DAV:   6    -0.320643797744E+03   -0.76018E-04   -0.11143E-04  1000   0.283E-02    0.353E-02
DAV:   7    -0.320643825123E+03   -0.27379E-04   -0.27095E-05   808   0.161E-02
   1 F= -.32064383E+03 E0= -.32064383E+03  d E =-.407782E-12

band   128 # energy   -0.80083704 # occ.  2.00000000
ion      s     py     pz     px    dxy    dyz    dz2    dxz  x2-y2    tot
    1  0.000  0.000  0.000  0.000  0.000  0.000  0.000  0.000  0.000  0.000
    2  0.000  0.000  0.000  0.000  0.000  0.000  0.000  0.000  0.000  0.000
    3  0.000  0.000  0.000  0.000  0.000  0.000  0.000  0.000  0.000  0.000
    4  0.000  0.000  0.000  0.000  0.000  0.000  0.000  0.000  0.000  0.000
    5  0.000  0.000  0.000  0.000  0.000  0.000  0.000  0.000  0.000  0.000
    6  0.000  0.000  0.000  0.000  0.000  0.000  0.000  0.000  0.000  0.000
    7  0.000  0.000  0.000  0.000  0.000  0.000  0.000  0.000  0.000  0.000
    8  0.000  0.000  0.000  0.000  0.000  0.000  0.000  0.000  0.000  0.000
    9  0.000  0.002  0.021  0.005  0.000  0.000  0.000  0.000  0.000  0.028
   10  0.000  0.019  0.000  0.011  0.000  0.000  0.000  0.000  0.000  0.030
   11  0.000  0.001  0.001  0.000  0.000  0.000  0.000  0.000  0.000  0.003
   12  0.000  0.019  0.000  0.011  0.000  0.000  0.000  0.000  0.000  0.030
   13  0.000  0.006  0.016  0.002  0.000  0.000  0.000  0.000  0.000  0.024
   14  0.000  0.002  0.021  0.005  0.000  0.000  0.000  0.000  0.000  0.028
   15  0.000  0.002  0.021  0.005  0.000  0.000  0.000  0.000  0.000  0.028
   16  0.000  0.001  0.001  0.000  0.000  0.000  0.000  0.000  0.000  0.003
   17  0.000  0.006  0.016  0.002  0.000  0.000  0.000  0.000  0.000  0.024
   18  0.000  0.006  0.016  0.002  0.000  0.000  0.000  0.000  0.000  0.024
   19  0.000  0.006  0.016  0.002  0.000  0.000  0.000  0.000  0.000  0.024
   20  0.000  0.006  0.016  0.002  0.000  0.000  0.000  0.000  0.000  0.024
   21  0.000  0.001  0.001  0.000  0.000  0.000  0.000  0.000  0.000  0.003
   22  0.000  0.019  0.000  0.011  0.000  0.000  0.000  0.000  0.000  0.030
   23  0.000  0.006  0.016  0.002  0.000  0.000  0.000  0.000  0.000  0.024
   24  0.000  0.019  0.000  0.011  0.000  0.000  0.000  0.000  0.000  0.030
   25  0.000  0.002  0.021  0.005  0.000  0.000  0.000  0.000  0.000  0.028
   26  0.000  0.002  0.021  0.005  0.000  0.000  0.000  0.000  0.000  0.028
   27  0.000  0.001  0.001  0.000  0.000  0.000  0.000  0.000  0.000  0.003
   28  0.000  0.019  0.000  0.011  0.000  0.000  0.000  0.000  0.000  0.030
   29  0.000  0.006  0.016  0.002  0.000  0.000  0.000  0.000  0.000  0.024
   30  0.000  0.001  0.001  0.000  0.000  0.000  0.000  0.000  0.000  0.003
   31  0.000  0.019  0.000  0.011  0.000  0.000  0.000  0.000  0.000  0.030
   32  0.000  0.019  0.000  0.011  0.000  0.000  0.000  0.000  0.000  0.030
   33  0.000  0.006  0.016  0.002  0.000  0.000  0.000  0.000  0.000  0.024
   34  0.000  0.002  0.021  0.005  0.000  0.000  0.000  0.000  0.000  0.028
   35  0.000  0.001  0.001  0.000  0.000  0.000  0.000  0.000  0.000  0.003
   36  0.000  0.002  0.021  0.005  0.000  0.000  0.000  0.000  0.000  0.028
   37  0.000  0.002  0.021  0.005  0.000  0.000  0.000  0.000  0.000  0.028
   38  0.000  0.001  0.001  0.000  0.000  0.000  0.000  0.000  0.000  0.003
   39  0.000  0.019  0.000  0.011  0.000  0.000  0.000  0.000  0.000  0.030
   40  0.000  0.001  0.001  0.000  0.000  0.000  0.000  0.000  0.000  0.003
tot    0.000  0.230  0.303  0.143  0.000  0.000  0.000  0.000  0.001  0.678
```

In LAK, on a 3×3×3 mesh, the highest filled level is at -0.8886 eV. The settings and the last cycles are below, and then, as a sample of VASP's projections, those of the highest filled band at the first k-point. The atoms are 8 Si, 32 Cl, in that order.

```
ENCUT = 500
ISMEAR = 0
SIGMA = 0.03
METAGGA = LAK
LORBIT = 1
RWIGS = 1.11 1.1

       N       E                     dE             d eps       ncg     rms          rms(c)
DAV:   7    -0.716714175104E+02   -0.19903E-03   -0.24503E-04  1368   0.440E-02    0.338E-02
DAV:   8    -0.716714206119E+02   -0.31015E-05   -0.24383E-05   776   0.142E-02
   1 F= -.71671421E+02 E0= -.71671421E+02  d E =-.121544E-13

band   128 # energy   -0.88864694 # occ.  2.00000000
ion      s     py     pz     px    dxy    dyz    dz2    dxz  x2-y2    tot
    1  0.000  0.000  0.000  0.000  0.000  0.000  0.000  0.000  0.000  0.000
    2  0.000  0.000  0.000  0.000  0.000  0.000  0.000  0.000  0.000  0.000
    3  0.000  0.000  0.000  0.000  0.000  0.000  0.000  0.000  0.000  0.000
    4  0.000  0.000  0.000  0.000  0.000  0.000  0.000  0.000  0.000  0.000
    5  0.000  0.000  0.000  0.000  0.000  0.000  0.000  0.000  0.000  0.000
    6  0.000  0.000  0.000  0.000  0.000  0.000  0.000  0.000  0.000  0.000
    7  0.000  0.000  0.000  0.000  0.000  0.000  0.000  0.000  0.000  0.000
    8  0.000  0.000  0.000  0.000  0.000  0.000  0.000  0.000  0.000  0.000
    9  0.000  0.020  0.005  0.002  0.000  0.000  0.000  0.000  0.000  0.028
   10  0.000  0.001  0.000  0.001  0.000  0.000  0.000  0.000  0.000  0.003
   11  0.000  0.016  0.002  0.006  0.000  0.000  0.000  0.000  0.000  0.024
   12  0.000  0.001  0.000  0.001  0.000  0.000  0.000  0.000  0.000  0.003
   13  0.000  0.000  0.011  0.020  0.000  0.000  0.000  0.000  0.000  0.031
   14  0.000  0.020  0.005  0.002  0.000  0.000  0.000  0.000  0.000  0.028
   15  0.000  0.020  0.005  0.002  0.000  0.000  0.000  0.000  0.000  0.028
   16  0.000  0.016  0.002  0.006  0.000  0.000  0.000  0.000  0.000  0.024
   17  0.000  0.000  0.011  0.020  0.000  0.000  0.000  0.000  0.000  0.031
   18  0.000  0.000  0.011  0.020  0.000  0.000  0.000  0.000  0.000  0.031
   19  0.000  0.000  0.011  0.020  0.000  0.000  0.000  0.000  0.000  0.031
   20  0.000  0.000  0.011  0.020  0.000  0.000  0.000  0.000  0.000  0.031
   21  0.000  0.016  0.002  0.006  0.000  0.000  0.000  0.000  0.000  0.024
   22  0.000  0.001  0.000  0.001  0.000  0.000  0.000  0.000  0.000  0.003
   23  0.000  0.000  0.011  0.020  0.000  0.000  0.000  0.000  0.000  0.031
   24  0.000  0.001  0.000  0.001  0.000  0.000  0.000  0.000  0.000  0.003
   25  0.000  0.020  0.005  0.002  0.000  0.000  0.000  0.000  0.000  0.028
   26  0.000  0.020  0.005  0.002  0.000  0.000  0.000  0.000  0.000  0.028
   27  0.000  0.016  0.002  0.006  0.000  0.000  0.000  0.000  0.000  0.024
   28  0.000  0.001  0.000  0.001  0.000  0.000  0.000  0.000  0.000  0.003
   29  0.000  0.000  0.011  0.020  0.000  0.000  0.000  0.000  0.000  0.031
   30  0.000  0.016  0.002  0.006  0.000  0.000  0.000  0.000  0.000  0.024
   31  0.000  0.001  0.000  0.001  0.000  0.000  0.000  0.000  0.000  0.003
   32  0.000  0.001  0.000  0.001  0.000  0.000  0.000  0.000  0.000  0.003
   33  0.000  0.000  0.011  0.020  0.000  0.000  0.000  0.000  0.000  0.031
   34  0.000  0.020  0.005  0.002  0.000  0.000  0.000  0.000  0.000  0.028
   35  0.000  0.016  0.002  0.006  0.000  0.000  0.000  0.000  0.000  0.024
   36  0.000  0.020  0.005  0.002  0.000  0.000  0.000  0.000  0.000  0.028
   37  0.000  0.020  0.005  0.002  0.000  0.000  0.000  0.000  0.000  0.028
   38  0.000  0.016  0.002  0.006  0.000  0.000  0.000  0.000  0.000  0.024
   39  0.000  0.001  0.000  0.001  0.000  0.000  0.000  0.000  0.000  0.003
   40  0.000  0.016  0.002  0.006  0.000  0.000  0.000  0.000  0.000  0.024
tot    0.000  0.300  0.144  0.231  0.000  0.000  0.001  0.000  0.000  0.677
```

The filled states of r²SCAN, per eV and atom, summed from VASP's projections with a Gaussian of standard deviation 0.15 eV, and the two spectra in barns per eV and atom, are below. Rows with next to no filled states are left out.

| Binding energy (eV) | Si s | Si p | Si d | Cl s | Cl p | Cl d | At 1.5 keV | At 6 keV |
| --- | --- | --- | --- | --- | --- | --- | --- | --- |
| -0.4 | 0.000 | 0.000 | 0.000 | 0.000 | 0.005 | 0.000 | 53.1 | 0.546 |
| -0.2 | 0.000 | 0.000 | 0.000 | 0.000 | 0.147 | 0.000 | 201 | 2.07 |
| 0.0 | 0.000 | 0.000 | 0.002 | 0.000 | 0.925 | 0.000 | 451 | 4.64 |
| 0.2 | 0.000 | 0.000 | 0.005 | 0.000 | 1.601 | 0.000 | 633 | 6.52 |
| 0.4 | 0.000 | 0.001 | 0.009 | 0.000 | 1.212 | 0.000 | 624 | 6.44 |
| 0.6 | 0.000 | 0.001 | 0.022 | 0.000 | 0.895 | 0.001 | 534 | 5.52 |
| 0.8 | 0.000 | 0.002 | 0.029 | 0.001 | 0.923 | 0.001 | 475 | 4.94 |
| 1.0 | 0.000 | 0.003 | 0.025 | 0.002 | 0.792 | 0.001 | 447 | 4.7 |
| 1.2 | 0.001 | 0.005 | 0.025 | 0.004 | 0.806 | 0.001 | 444 | 4.71 |
| 1.4 | 0.001 | 0.006 | 0.028 | 0.005 | 0.900 | 0.002 | 445 | 4.74 |
| 1.6 | 0.000 | 0.004 | 0.026 | 0.004 | 0.834 | 0.001 | 399 | 4.25 |
| 1.8 | 0.000 | 0.002 | 0.017 | 0.003 | 0.584 | 0.000 | 285 | 3.04 |
| 2.0 | 0.000 | 0.001 | 0.005 | 0.001 | 0.191 | 0.000 | 146 | 1.56 |
| 2.2 | 0.000 | 0.000 | 0.000 | 0.000 | 0.018 | 0.000 | 49.4 | 0.526 |
| 2.8 | 0.000 | 0.003 | 0.000 | 0.001 | 0.015 | 0.000 | 74.9 | 0.971 |
| 3.0 | 0.000 | 0.051 | 0.003 | 0.011 | 0.226 | 0.003 | 231 | 2.99 |
| 3.2 | 0.000 | 0.183 | 0.009 | 0.041 | 0.811 | 0.012 | 432 | 5.58 |
| 3.4 | 0.000 | 0.228 | 0.010 | 0.050 | 1.027 | 0.014 | 512 | 6.61 |
| 3.6 | 0.000 | 0.150 | 0.006 | 0.032 | 0.684 | 0.009 | 396 | 5.09 |
| 3.8 | 0.000 | 0.040 | 0.001 | 0.008 | 0.183 | 0.002 | 198 | 2.53 |
| 4.0 | 0.000 | 0.003 | 0.000 | 0.001 | 0.013 | 0.000 | 61.8 | 0.789 |
| 5.6 | 0.004 | 0.000 | 0.000 | 0.003 | 0.006 | 0.000 | 82.7 | 2.19 |
| 5.8 | 0.069 | 0.000 | 0.000 | 0.044 | 0.102 | 0.003 | 226 | 5.98 |
| 6.0 | 0.208 | 0.000 | 0.000 | 0.130 | 0.308 | 0.010 | 342 | 9.03 |
| 6.2 | 0.132 | 0.000 | 0.000 | 0.080 | 0.195 | 0.006 | 288 | 7.6 |
| 6.4 | 0.020 | 0.000 | 0.000 | 0.012 | 0.030 | 0.001 | 136 | 3.59 |
| 6.6 | 0.001 | 0.000 | 0.000 | 0.000 | 0.001 | 0.000 | 36.5 | 0.958 |
| 13.4 | 0.000 | 0.000 | 0.000 | 0.004 | 0.000 | 0.000 | 188 | 6.71 |
| 13.6 | 0.000 | 0.006 | 0.002 | 0.161 | 0.002 | 0.000 | 738 | 26.4 |
| 13.8 | 0.000 | 0.046 | 0.013 | 1.295 | 0.014 | 0.000 | 1610 | 57.5 |
| 14.0 | 0.000 | 0.075 | 0.021 | 2.126 | 0.023 | 0.000 | 1940 | 69.5 |
| 14.2 | 0.000 | 0.026 | 0.008 | 0.753 | 0.008 | 0.000 | 1310 | 46.8 |
| 14.4 | 0.000 | 0.002 | 0.001 | 0.058 | 0.001 | 0.000 | 497 | 17.8 |
| 14.6 | 0.000 | 0.000 | 0.000 | 0.001 | 0.000 | 0.000 | 143 | 5.09 |
| 14.8 | 0.004 | 0.000 | 0.000 | 0.023 | 0.001 | 0.000 | 191 | 6.74 |
| 15.0 | 0.042 | 0.000 | 0.000 | 0.268 | 0.011 | 0.001 | 443 | 15.6 |
| 15.2 | 0.096 | 0.000 | 0.000 | 0.610 | 0.024 | 0.002 | 602 | 21.2 |
| 15.4 | 0.045 | 0.000 | 0.000 | 0.287 | 0.011 | 0.001 | 455 | 16 |
| 15.6 | 0.005 | 0.000 | 0.000 | 0.030 | 0.001 | 0.000 | 192 | 6.74 |
| 15.8 | 0.000 | 0.000 | 0.000 | 0.001 | 0.000 | 0.000 | 45.1 | 1.59 |

The peaks at 1.5 keV are below. A peak's place in LAK is the energy that has the same share of the electrons above it.

| Phase | Binding energy (eV) | In LAK (eV) | Height (b/eV per atom) | Made of |
| --- | --- | --- | --- | --- |
| SiCl4 | 0.3 ± <0.1 | 0.3 | 650 | Cl p 100% |
| SiCl4 | 3.4 ± <0.1 | 3.4 | 512 | Cl p 80%, Cl s 11% |
| SiCl4 | 6.0 ± <0.1 | 6.0 | 342 | Si s 36%, Cl s 34%, Cl p 30% |
| SiCl4 | 14.0 ± 0.2 | 14.2 | 1940 | Cl s 99% |
| SiCl4 | 15.2 ± 0.2 | 15.4 | 602 | Cl s 90% |

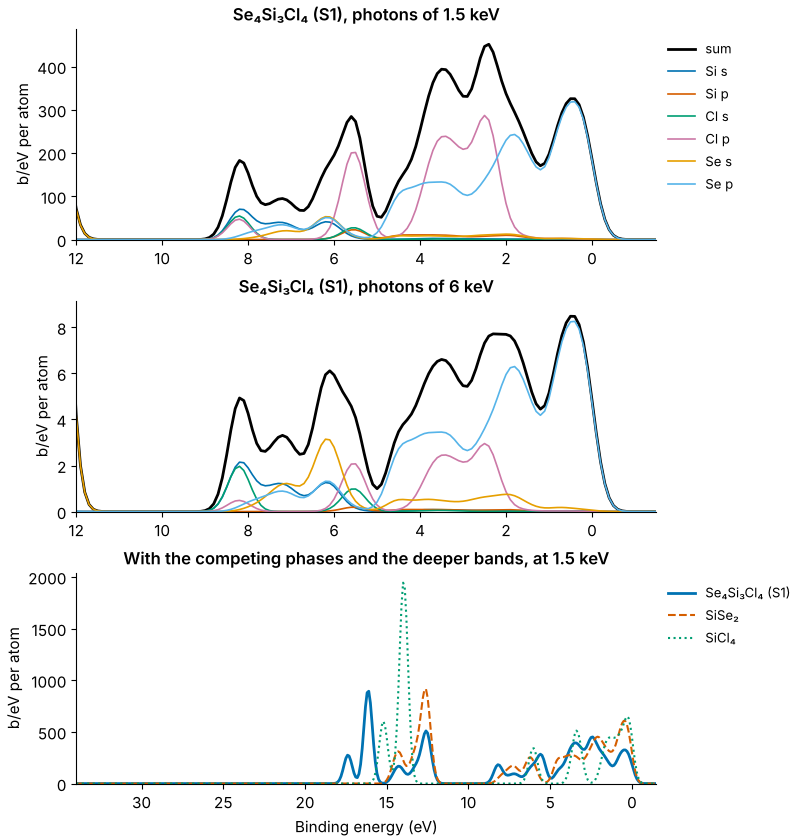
The valence photoemission of Se4Si3Cl4 (S1) in r²SCAN without spin–orbit coupling, by orbital at two photon energies, and beside its competing phases. Each crystal's energies are counted from its own valence top, or Fermi level if it has no gap, and lines are drawn 0.6 eV wide. The first two panels are scaled to the upper band, so a deeper peak may run off them.

## Wall times

Each is the whole time from the start to the converged result. Like runs can differ several times over from one machine to another.

```
VASP, r²SCAN, valence states, Se4Si3Cl4 (S1), 22 atoms, 500 eV, 5×4×3 k-points: 4.5 min on 16 virtual CPU cores (Intel(R) Xeon(R) Processor)
VASP, LAK, valence states, Se4Si3Cl4 (S1), 22 atoms, 500 eV, 5×4×3 k-points: 3.5 min on 16 virtual CPU cores (AMD EPYC)
VASP, r²SCAN, valence states, SiSe2, 12 atoms, 500 eV, 5×5×4 k-points: 0.57 min on 16 virtual CPU cores (AMD EPYC)
VASP, LAK, valence states, SiSe2, 12 atoms, 500 eV, 5×5×4 k-points: 1.2 min on 16 virtual CPU cores (Intel(R) Xeon(R) Processor)
VASP, r²SCAN, valence states, SiCl4, 40 atoms, 500 eV, 3×3×3 k-points: 2.7 min on 16 virtual CPU cores (Intel(R) Xeon(R) Processor)
VASP, LAK, valence states, SiCl4, 40 atoms, 500 eV, 3×3×3 k-points: 8.2 min on 16 virtual CPU cores (Intel(R) Xeon(R) Processor)
```
